# Powder patterns and thermal motion: Mg5Sn4O2F14, polymorph F1

DFT here is VASP in r²SCAN+rVV10.

The nominal charges in Mg5Sn4O2F14 are Mg +2, Sn +2, O -2 and F -1.

The phonons here are calculated in the learned interatomic potential that was used for the structure search.

A powder pattern is how a laboratory would recognise the phase. The lines' places follow from the cell by Bragg's law, λ = 2d sin θ, and their strengths from the structure factor F = Σ f·exp(−2π² g·U·g)·exp(2πi g·r), summed over the atoms. Here g is the reciprocal vector of length 1/d, r an atom's place, U its tensor of mean square displacements, and f its scattering strength. For X-rays f starts at the atomic number and falls with sin θ/λ, and for neutrons it's a fixed length, which doesn't grow with the atomic number. Both come from standard tables for neutral, natural atoms. The wavelength is set to λ = 1.5406 Å (copper Kα₁) throughout.

Polymorph F1 is an ensemble of orderings. Patterns were simulated for ordering F1-1 (P1, 50 atoms) and ordering F1-4 (P1, 50 atoms), which stand for 87% and 13% of its weight at 300 K, each for itself and for any uncalculated orderings that are assigned to it. The drawn pattern is their sum with those weights. Each is a periodic ordering, so disorder within a crystal isn't included.

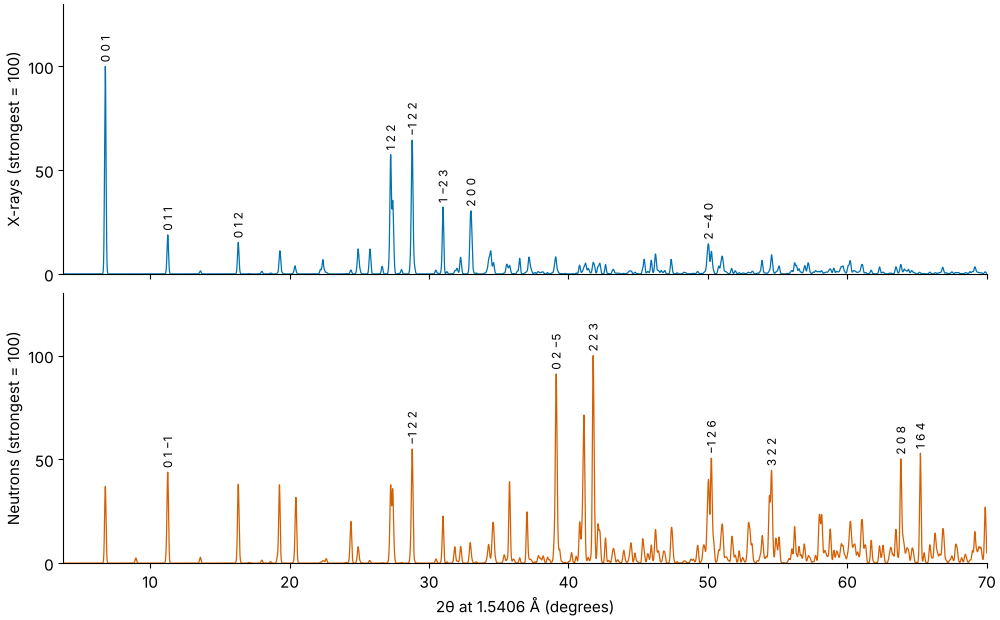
The calculated powder pattern of ordering F1-1 and ordering F1-4, added by their weights as separate crystallites, for X-rays (top) and neutrons (bottom). Lines are given a full width of 0.12°, and some strong peaks are labelled, in the conventional cell of ordering F1-1, by the reflection that adds the most at their top.

## Ordering F1-1

DFT's static cell, in P1, has a = 5.415, b = 9.769 and c = 12.990 Å, with α = 89.8°, β = 84.9° and γ = 89.8°. The thermal strain comes from the learned potential's phonons in twelve strained cells. To first order it is the elastic compliance times Σ E·γ/V, where E is a mode's energy with its zero-point part, γ its Grüneisen tensor and V the volume. At 300 K that gives 0.74%, 0.71% and 0.62% along a, b and c. The cell then has a = 5.455, b = 9.838 and c = 13.071 Å, with α = 90.1°, β = 84.6° and γ = 89.9°, which is 2.0% larger in volume. The fractional coordinates are left as DFT's.

### Thermal motion

An atom of mass m has U = Σ E·e·e*/(m·ω²), averaged over the mesh's wave vectors and summed over the branches, where E is a mode's energy with its zero-point part and e the atom's part of its eigenvector. These come from the learned potential's harmonic phonons, on a mesh of 12×6×4. A finite mesh misses a little of the longest waves' motion. At 300 K the distinct sites have the following, in Å², with B = 8π²U for the mean.

| Element and Wyckoff letter | x | y | z | Least U | Middle | Greatest | Mean U | B |
| --- | --- | --- | --- | --- | --- | --- | --- | --- |
| O a | 0.5827 | 0.7817 | 0.9159 | 0.0082 | 0.0098 | 0.0233 | 0.0138 | 1.09 |
| O a | 0.0823 | 0.7064 | 0.9138 | 0.0088 | 0.0103 | 0.0209 | 0.0133 | 1.05 |
| O a | 0.4303 | 0.2274 | 0.0962 | 0.0084 | 0.0094 | 0.0252 | 0.0143 | 1.13 |
| O a | 0.9247 | 0.2758 | 0.0876 | 0.0077 | 0.0094 | 0.0226 | 0.0132 | 1.04 |
| F a | 0.1623 | 0.3024 | 0.5103 | 0.0071 | 0.0090 | 0.0139 | 0.0100 | 0.79 |
| F a | 0.6608 | 0.1819 | 0.5141 | 0.0073 | 0.0092 | 0.0129 | 0.0098 | 0.77 |
| F a | 0.7807 | 0.4389 | 0.6197 | 0.0066 | 0.0091 | 0.0158 | 0.0105 | 0.83 |
| F a | 0.2794 | 0.0458 | 0.6214 | 0.0072 | 0.0091 | 0.0151 | 0.0104 | 0.82 |
| F a | 0.2206 | 0.5520 | 0.3823 | 0.0066 | 0.0090 | 0.0163 | 0.0107 | 0.84 |
| F a | 0.7165 | 0.9385 | 0.3828 | 0.0072 | 0.0090 | 0.0148 | 0.0103 | 0.82 |
| F a | 0.4433 | 0.2831 | 0.7010 | 0.0067 | 0.0096 | 0.0139 | 0.0101 | 0.79 |
| F a | 0.9451 | 0.2043 | 0.7014 | 0.0072 | 0.0095 | 0.0136 | 0.0101 | 0.79 |
| F a | 0.6790 | 0.2782 | 0.8978 | 0.0083 | 0.0174 | 0.0243 | 0.0167 | 1.32 |
| F a | 0.1822 | 0.2044 | 0.8998 | 0.0089 | 0.0168 | 0.0245 | 0.0167 | 1.32 |
| F a | 0.8366 | 0.7675 | 0.1099 | 0.0091 | 0.0150 | 0.0273 | 0.0171 | 1.35 |
| F a | 0.4562 | 0.9719 | 0.2063 | 0.0092 | 0.0202 | 0.0254 | 0.0183 | 1.44 |
| F a | 0.0354 | 0.9724 | 0.8154 | 0.0083 | 0.0176 | 0.0244 | 0.0168 | 1.32 |
| F a | 0.8151 | 0.9509 | 0.5669 | 0.0086 | 0.0090 | 0.0097 | 0.0091 | 0.72 |
| F a | 0.0483 | 0.7844 | 0.3023 | 0.0079 | 0.0096 | 0.0151 | 0.0109 | 0.86 |
| F a | 0.5564 | 0.7056 | 0.3006 | 0.0069 | 0.0097 | 0.0145 | 0.0103 | 0.82 |
| F a | 0.1794 | 0.0335 | 0.4387 | 0.0084 | 0.0088 | 0.0097 | 0.0090 | 0.71 |
| F a | 0.6829 | 0.4523 | 0.4357 | 0.0084 | 0.0089 | 0.0102 | 0.0092 | 0.73 |
| F a | 0.3375 | 0.8030 | 0.4923 | 0.0074 | 0.0092 | 0.0140 | 0.0102 | 0.81 |
| F a | 0.8378 | 0.6826 | 0.4929 | 0.0071 | 0.0093 | 0.0141 | 0.0101 | 0.80 |
| F a | 0.7055 | 0.2286 | 0.2862 | 0.0135 | 0.0239 | 0.0862 | 0.0412 | 3.25 |
| F a | 0.3417 | 0.7044 | 0.1060 | 0.0085 | 0.0155 | 0.0219 | 0.0153 | 1.21 |
| F a | 0.3152 | 0.5332 | 0.5654 | 0.0085 | 0.0092 | 0.0100 | 0.0092 | 0.73 |
| F a | 0.5402 | 0.5171 | 0.8136 | 0.0088 | 0.0179 | 0.0221 | 0.0163 | 1.29 |
| F a | 0.0609 | 0.4850 | 0.2016 | 0.0083 | 0.0244 | 0.0281 | 0.0202 | 1.60 |
| F a | 0.9691 | 0.0100 | 0.1802 | 0.0089 | 0.0174 | 0.0192 | 0.0151 | 1.20 |
| F a | 0.0371 | 0.4675 | 0.7921 | 0.0085 | 0.0223 | 0.0251 | 0.0186 | 1.47 |
| F a | 0.5356 | 0.0180 | 0.7926 | 0.0083 | 0.0224 | 0.0259 | 0.0189 | 1.49 |
| Mg a | 0.5105 | 0.6334 | 0.4448 | 0.0066 | 0.0068 | 0.0098 | 0.0077 | 0.61 |
| Mg a | 0.0061 | 0.8531 | 0.4454 | 0.0066 | 0.0073 | 0.0092 | 0.0077 | 0.61 |
| Mg a | 0.9899 | 0.1332 | 0.5590 | 0.0066 | 0.0072 | 0.0091 | 0.0076 | 0.60 |
| Mg a | 0.4923 | 0.3525 | 0.5567 | 0.0064 | 0.0067 | 0.0100 | 0.0077 | 0.61 |
| Mg a | 0.9991 | 0.4904 | 0.4989 | 0.0056 | 0.0071 | 0.0121 | 0.0083 | 0.65 |
| Mg a | 0.4989 | 0.9952 | 0.5008 | 0.0059 | 0.0076 | 0.0114 | 0.0083 | 0.66 |
| Mg a | 0.7456 | 0.3596 | 0.7626 | 0.0072 | 0.0078 | 0.0085 | 0.0078 | 0.62 |
| Mg a | 0.2465 | 0.1269 | 0.7632 | 0.0069 | 0.0078 | 0.0088 | 0.0078 | 0.62 |
| Mg a | 0.2506 | 0.6364 | 0.2426 | 0.0074 | 0.0081 | 0.0107 | 0.0087 | 0.69 |
| Mg a | 0.7462 | 0.8682 | 0.2383 | 0.0071 | 0.0082 | 0.0095 | 0.0083 | 0.65 |
| Sn a | 0.6874 | 0.3909 | 0.1895 | 0.0085 | 0.0112 | 0.0150 | 0.0116 | 0.91 |
| Sn a | 0.2222 | 0.1515 | 0.2360 | 0.0077 | 0.0117 | 0.0146 | 0.0114 | 0.90 |
| Sn a | 0.2527 | 0.6437 | 0.7705 | 0.0087 | 0.0109 | 0.0133 | 0.0110 | 0.87 |
| Sn a | 0.7547 | 0.8434 | 0.7725 | 0.0082 | 0.0118 | 0.0125 | 0.0108 | 0.86 |
| Sn a | 0.7563 | 0.6240 | 0.9920 | 0.0070 | 0.0107 | 0.0112 | 0.0097 | 0.76 |
| Sn a | 0.2533 | 0.8639 | 0.9960 | 0.0088 | 0.0107 | 0.0109 | 0.0101 | 0.80 |
| Sn a | 0.7353 | 0.1222 | 0.0137 | 0.0084 | 0.0102 | 0.0111 | 0.0099 | 0.78 |
| Sn a | 0.2352 | 0.3661 | 0.0057 | 0.0075 | 0.0097 | 0.0111 | 0.0094 | 0.74 |

| T (K) | Mean U of O | Mean U of F | Mean U of Mg | Mean U of Sn |
| --- | --- | --- | --- | --- |
| 0 | 0.0039 | 0.0042 | 0.0026 | 0.0016 |
| 100 | 0.0061 | 0.0061 | 0.0037 | 0.0038 |
| 200 | 0.0097 | 0.0098 | 0.0057 | 0.0071 |
| 300 | 0.0137 | 0.0140 | 0.0080 | 0.0105 |
| 400 | 0.0178 | 0.0182 | 0.0104 | 0.0139 |
| 600 | 0.0262 | 0.0269 | 0.0152 | 0.0208 |
| 900 | 0.0389 | 0.0401 | 0.0226 | 0.0312 |

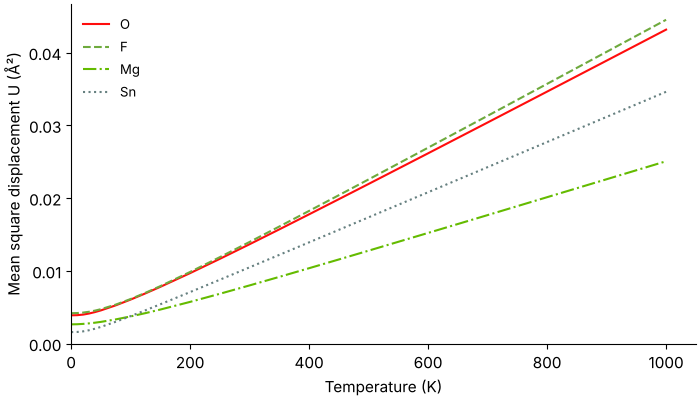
The harmonic mean square displacement along one direction in ordering F1-1, averaged over directions and over each element's atoms. What remains at 0 K is zero-point motion.

### The strongest X-ray line, worked through

For 0 0 1, d = 13.0129 Å, so 2θ = 6.79° and sin θ/λ = 0.0384 per Å. Each element's sum is over its atoms in the calculated cell of 50, and holds their phases and thermal factors.

| Element | f (electrons) | Sum, real part | Imaginary part |
| --- | --- | --- | --- |
| O | 7.88 | 3.390 | 0.071 |
| F | 8.89 | −6.586 | −0.041 |
| Mg | 11.70 | −5.463 | −0.031 |
| Sn | 49.36 | 4.717 | −0.011 |

Adding f times each sum gives |F| = 137.1 electrons. The line's strength is |F|² times the number of equivalent reflections, 2, times the Lorentz and polarisation factor (1 + cos²2θ)/(sin²θ·cos θ) = 567.8. Neutrons have the same form without the factor 1 + cos²2θ.

### Lines

From 2θ = 3.1° to 70°, 424 distinct reflections reach 1% of the strongest for X-rays or for neutrons. These are the 150 strongest. Reflections that overlap are listed apart.

| h k l | d (Å) | 2θ (°) | Equivalents | X-ray F (electrons) | X-ray strength (strongest = 100) | Neutron F (fm) | Neutron strength (strongest = 100) |
| --- | --- | --- | --- | --- | --- | --- | --- |
| 0 0 1 | 13.0129 | 6.79 | 2 | 137.1 | 100.0 | 17.6 | 60.2 |
| 0 1 −1 | 7.8523 | 11.26 | 2 | 61.2 | 7.2 | 23.9 | 40.6 |
| 0 1 1 | 7.8435 | 11.27 | 2 | 80.1 | 12.3 | 23.6 | 39.6 |
| 0 1 −2 | 5.4299 | 16.31 | 2 | 91.0 | 7.5 | 28.0 | 26.8 |
| 0 1 2 | 5.4241 | 16.33 | 2 | 101.3 | 9.3 | 37.0 | 46.9 |
| 0 2 −1 | 4.6032 | 19.27 | 2 | 61.6 | 2.4 | 37.2 | 34.2 |
| 0 2 1 | 4.5997 | 19.28 | 2 | 62.3 | 2.5 | 38.0 | 35.6 |
| 0 0 3 | 4.3376 | 20.46 | 2 | 25.1 | 0.4 | 50.3 | 55.6 |
| 1 2 0 | 3.6487 | 24.38 | 2 | 42.6 | 0.7 | 28.1 | 12.3 |
| 1 −2 0 | 3.6431 | 24.41 | 2 | 54.2 | 1.2 | 40.2 | 25.2 |
| 1 2 1 | 3.5714 | 24.91 | 2 | 150.4 | 8.5 | 23.0 | 8.0 |
| 1 −2 1 | 3.5679 | 24.94 | 2 | 110.3 | 4.6 | 22.6 | 7.6 |
| −1 2 1 | 3.4515 | 25.79 | 2 | 155.3 | 8.4 | 4.5 | 0.3 |
| 1 2 2 | 3.2704 | 27.25 | 2 | 325.2 | 32.9 | 51.2 | 33.2 |
| 1 −2 2 | 3.2690 | 27.26 | 2 | 304.6 | 28.8 | 54.2 | 37.1 |
| 0 2 −3 | 3.2553 | 27.38 | 2 | 69.8 | 1.5 | 31.3 | 12.3 |
| 0 0 4 | 3.2532 | 27.39 | 2 | 320.4 | 31.6 | 58.5 | 42.9 |
| 0 2 3 | 3.2516 | 27.41 | 2 | 38.0 | 0.4 | 27.9 | 9.7 |
| 1 2 −2 | 3.1012 | 28.76 | 2 | 354.0 | 34.8 | 64.4 | 47.4 |
| −1 2 2 | 3.0956 | 28.82 | 2 | 375.5 | 38.9 | 75.3 | 64.6 |
| 1 2 3 | 2.8819 | 31.01 | 2 | 254.0 | 15.2 | 44.5 | 19.6 |
| 1 −2 3 | 2.8818 | 31.01 | 2 | 289.2 | 19.8 | 49.6 | 24.4 |
| 1 3 0 | 2.8092 | 31.83 | 2 | 38.9 | 0.3 | 30.2 | 8.6 |
| 1 −3 0 | 2.8054 | 31.87 | 2 | 82.7 | 1.5 | 28.1 | 7.4 |
| 1 3 1 | 2.7733 | 32.25 | 2 | 158.3 | 5.4 | 28.1 | 7.3 |
| 1 −3 1 | 2.7708 | 32.28 | 2 | 126.7 | 3.5 | 30.7 | 8.7 |
| 2 0 0 | 2.7154 | 32.96 | 2 | 293.9 | 17.9 | 37.9 | 12.7 |
| 2 0 1 | 2.7095 | 33.03 | 2 | 224.7 | 10.4 | 15.7 | 2.2 |
| 2 1 1 | 2.6131 | 34.29 | 2 | 131.0 | 3.3 | 35.1 | 10.1 |
| 0 0 5 | 2.6026 | 34.43 | 2 | 231.6 | 10.1 | 14.7 | 1.8 |
| 2 0 2 | 2.5940 | 34.55 | 2 | 55.9 | 0.6 | 55.2 | 24.7 |
| 1 1 −4 | 2.5887 | 34.62 | 2 | 144.1 | 3.9 | 45.7 | 16.9 |
| −1 1 4 | 2.5864 | 34.65 | 2 | 101.4 | 1.9 | 40.1 | 13.0 |
| 2 1 2 | 2.5089 | 35.76 | 2 | 6.1 | 0.0 | 53.2 | 21.5 |
| 2 −1 2 | 2.5077 | 35.78 | 2 | 74.2 | 1.0 | 61.9 | 29.1 |
| 1 −2 4 | 2.5074 | 35.78 | 2 | 116.1 | 2.3 | 48.2 | 17.7 |
| 1 2 4 | 2.5069 | 35.79 | 2 | 66.6 | 0.8 | 34.1 | 8.9 |
| 0 4 0 | 2.4596 | 36.50 | 2 | 223.3 | 8.3 | 26.4 | 5.1 |
| 2 0 −2 | 2.4263 | 37.02 | 2 | 67.9 | 0.7 | 76.5 | 41.7 |
| 0 2 −5 | 2.3016 | 39.11 | 2 | 156.6 | 3.5 | 123.7 | 98.9 |
| 0 2 5 | 2.2994 | 39.15 | 2 | 66.7 | 0.6 | 110.8 | 79.2 |
| 2 2 2 | 2.2955 | 39.21 | 2 | 69.1 | 0.7 | 37.7 | 9.1 |
| 2 −2 2 | 2.2936 | 39.25 | 2 | 68.2 | 0.7 | 37.3 | 8.9 |
| 2 0 −3 | 2.2102 | 40.79 | 2 | 159.1 | 3.3 | 63.8 | 24.4 |
| −1 1 5 | 2.2070 | 40.86 | 2 | 51.7 | 0.3 | 35.5 | 7.5 |
| 1 4 −1 | 2.1955 | 41.08 | 2 | 130.2 | 2.2 | 119.8 | 84.9 |
| −1 4 1 | 2.1923 | 41.14 | 2 | 119.5 | 1.8 | 118.8 | 83.3 |
| 2 2 3 | 2.1615 | 41.75 | 2 | 175.3 | 3.8 | 131.9 | 100.0 |
| 2 −2 3 | 2.1603 | 41.78 | 2 | 102.0 | 1.3 | 117.9 | 79.8 |
| 2 1 −3 | 2.1573 | 41.84 | 2 | 101.7 | 1.3 | 55.7 | 17.8 |
| −2 1 3 | 2.1556 | 41.88 | 2 | 129.5 | 2.0 | 62.0 | 22.0 |
| 1 4 2 | 2.1446 | 42.10 | 2 | 133.7 | 2.2 | 53.0 | 15.9 |
| 0 4 3 | 2.1385 | 42.23 | 2 | 148.8 | 2.7 | 47.2 | 12.6 |
| 2 1 4 | 2.1362 | 42.27 | 2 | 129.3 | 2.0 | 47.2 | 12.5 |
| 0 1 −6 | 2.1185 | 42.64 | 2 | 109.3 | 1.4 | 44.2 | 10.8 |
| 0 1 6 | 2.1174 | 42.67 | 2 | 173.4 | 3.5 | 46.9 | 12.2 |
| −1 4 2 | 2.0919 | 43.21 | 2 | 114.0 | 1.5 | 38.3 | 7.9 |
| −1 2 5 | 2.0565 | 44.00 | 2 | 22.0 | 0.1 | 37.5 | 7.4 |
| 2 3 2 | 2.0355 | 44.47 | 2 | 46.8 | 0.2 | 39.9 | 8.2 |
| 2 −3 2 | 2.0335 | 44.52 | 2 | 102.1 | 1.1 | 43.8 | 9.9 |
| 2 2 4 | 1.9996 | 45.31 | 2 | 102.6 | 1.1 | 47.3 | 11.1 |
| 2 −2 4 | 1.9990 | 45.33 | 2 | 104.0 | 1.1 | 46.7 | 10.8 |
| 2 0 −4 | 1.9945 | 45.44 | 2 | 257.1 | 6.7 | 40.9 | 8.3 |
| 2 0 5 | 1.9738 | 45.94 | 2 | 257.4 | 6.6 | 56.3 | 15.4 |
| 0 4 −4 | 1.9631 | 46.21 | 2 | 213.0 | 4.4 | 55.3 | 14.7 |
| 0 4 4 | 1.9609 | 46.26 | 2 | 267.7 | 7.0 | 64.6 | 20.1 |
| 2 −3 3 | 1.9390 | 46.82 | 2 | 67.8 | 0.4 | 41.4 | 8.1 |
| 1 2 6 | 1.9175 | 47.37 | 2 | 212.4 | 4.2 | 55.9 | 14.4 |
| 1 1 −6 | 1.9153 | 47.43 | 2 | 12.5 | 0.0 | 43.0 | 8.5 |
| −1 1 6 | 1.9141 | 47.46 | 2 | 83.1 | 0.6 | 54.5 | 13.7 |
| −2 2 4 | 1.8472 | 49.29 | 2 | 96.0 | 0.8 | 48.0 | 9.9 |
| 2 3 −3 | 1.8344 | 49.66 | 2 | 40.1 | 0.1 | 51.6 | 11.3 |
| −2 3 3 | 1.8312 | 49.75 | 2 | 35.7 | 0.1 | 47.0 | 9.4 |
| 2 4 0 | 1.8243 | 49.95 | 2 | 291.6 | 7.0 | 80.2 | 27.2 |
| 2 4 1 | 1.8223 | 50.01 | 2 | 184.3 | 2.8 | 59.7 | 15.0 |
| 2 −4 0 | 1.8216 | 50.03 | 2 | 253.8 | 5.3 | 69.1 | 20.1 |
| 2 −4 1 | 1.8200 | 50.08 | 2 | 258.5 | 5.4 | 77.5 | 25.2 |
| 1 2 −6 | 1.8154 | 50.22 | 2 | 275.8 | 6.2 | 117.0 | 57.2 |
| −1 2 6 | 1.8134 | 50.27 | 2 | 300.3 | 7.3 | 117.3 | 57.5 |
| 0 3 6 | 1.8080 | 50.43 | 2 | 24.2 | 0.0 | 44.5 | 8.2 |
| 2 0 −5 | 1.7965 | 50.78 | 2 | 207.7 | 3.4 | 43.1 | 7.6 |
| 2 4 −1 | 1.7914 | 50.93 | 2 | 188.1 | 2.8 | 50.9 | 10.6 |
| 0 4 −5 | 1.7887 | 51.02 | 2 | 260.7 | 5.3 | 70.1 | 20.0 |
| 0 4 5 | 1.7866 | 51.08 | 2 | 213.6 | 3.6 | 57.2 | 13.3 |
| 1 5 −2 | 1.7660 | 51.72 | 2 | 96.6 | 0.7 | 64.7 | 16.7 |
| −1 5 2 | 1.7634 | 51.80 | 2 | 39.6 | 0.1 | 52.2 | 10.8 |
| 2 −1 6 | 1.7496 | 52.24 | 2 | 23.3 | 0.0 | 50.8 | 10.1 |
| 2 4 −2 | 1.7289 | 52.92 | 2 | 81.9 | 0.5 | 87.3 | 29.2 |
| −2 4 2 | 1.7257 | 53.02 | 2 | 73.7 | 0.4 | 83.4 | 26.6 |
| 1 5 3 | 1.7217 | 53.15 | 2 | 44.4 | 0.1 | 47.1 | 8.4 |
| 1 −5 3 | 1.7216 | 53.16 | 2 | 98.7 | 0.7 | 46.6 | 8.3 |
| 3 2 0 | 1.6997 | 53.90 | 2 | 45.5 | 0.1 | 45.7 | 7.8 |
| 1 1 −7 | 1.6854 | 54.39 | 2 | 62.0 | 0.3 | 87.4 | 28.1 |
| −1 1 7 | 1.6846 | 54.42 | 2 | 72.6 | 0.4 | 77.9 | 22.3 |
| 3 2 2 | 1.6810 | 54.55 | 2 | 296.6 | 5.9 | 111.1 | 45.1 |
| 3 −2 2 | 1.6797 | 54.59 | 2 | 262.0 | 4.6 | 103.1 | 38.8 |
| 2 2 6 | 1.6722 | 54.86 | 2 | 73.2 | 0.4 | 57.0 | 11.8 |
| 2 −2 6 | 1.6721 | 54.86 | 2 | 61.0 | 0.2 | 46.8 | 7.9 |
| 3 2 −1 | 1.6667 | 55.05 | 2 | 162.3 | 1.7 | 49.0 | 8.6 |
| −3 2 1 | 1.6650 | 55.12 | 2 | 214.0 | 3.0 | 69.6 | 17.4 |
| 0 6 0 | 1.6397 | 56.04 | 2 | 126.7 | 1.0 | 52.2 | 9.5 |
| 2 4 4 | 1.6352 | 56.21 | 2 | 241.5 | 3.7 | 74.0 | 19.1 |
| 2 −4 4 | 1.6345 | 56.23 | 2 | 187.9 | 2.2 | 67.8 | 16.0 |
| 3 3 1 | 1.5899 | 57.96 | 2 | 29.8 | 0.1 | 82.1 | 22.4 |
| 3 −3 1 | 1.5880 | 58.03 | 2 | 39.7 | 0.1 | 89.9 | 26.8 |
| 2 −1 7 | 1.5849 | 58.16 | 2 | 63.3 | 0.2 | 54.4 | 9.8 |
| 2 1 7 | 1.5849 | 58.16 | 2 | 91.6 | 0.5 | 73.2 | 17.7 |
| 3 −3 0 | 1.5838 | 58.20 | 2 | 67.0 | 0.3 | 54.4 | 9.8 |
| 3 3 2 | 1.5706 | 58.74 | 2 | 115.4 | 0.8 | 47.4 | 7.3 |
| 0 5 −5 | 1.5705 | 58.75 | 2 | 35.5 | 0.1 | 59.6 | 11.6 |
| 3 3 −1 | 1.5590 | 59.22 | 2 | 125.8 | 0.9 | 50.6 | 8.2 |
| 2 4 −4 | 1.5506 | 59.57 | 2 | 235.4 | 3.0 | 69.0 | 15.2 |
| −2 4 4 | 1.5478 | 59.69 | 2 | 255.8 | 3.6 | 66.4 | 14.0 |
| 3 2 −3 | 1.5374 | 60.14 | 2 | 191.9 | 2.0 | 66.0 | 13.7 |
| 1 6 2 | 1.5357 | 60.21 | 2 | 234.5 | 3.0 | 64.2 | 12.9 |
| 1 −6 2 | 1.5353 | 60.23 | 2 | 173.0 | 1.6 | 48.4 | 7.3 |
| 0 6 −3 | 1.5344 | 60.27 | 2 | 60.1 | 0.2 | 56.1 | 9.9 |
| 0 6 3 | 1.5332 | 60.32 | 2 | 39.9 | 0.1 | 50.8 | 8.1 |
| −1 4 6 | 1.5278 | 60.55 | 2 | 126.8 | 0.9 | 62.8 | 12.3 |
| 1 6 −2 | 1.5176 | 61.01 | 2 | 242.4 | 3.1 | 96.2 | 28.5 |
| −1 6 2 | 1.5156 | 61.09 | 2 | 260.1 | 3.5 | 97.2 | 29.0 |
| 3 3 −2 | 1.5126 | 61.23 | 2 | 67.4 | 0.2 | 58.5 | 10.4 |
| −3 3 2 | 1.5104 | 61.33 | 2 | 107.2 | 0.6 | 61.2 | 11.4 |
| 1 1 −8 | 1.5020 | 61.71 | 2 | 175.2 | 1.6 | 70.4 | 15.0 |
| 1 −6 3 | 1.4890 | 62.30 | 2 | 225.1 | 2.5 | 61.1 | 11.1 |
| 3 −3 4 | 1.4728 | 63.07 | 2 | 48.7 | 0.1 | 49.8 | 7.2 |
| 2 5 −3 | 1.4710 | 63.16 | 2 | 23.8 | 0.0 | 52.9 | 8.2 |
| −2 5 3 | 1.4683 | 63.29 | 2 | 41.9 | 0.1 | 50.7 | 7.5 |
| 0 6 −4 | 1.4649 | 63.45 | 2 | 123.9 | 0.7 | 67.1 | 13.0 |
| 1 6 −3 | 1.4645 | 63.47 | 2 | 197.3 | 1.9 | 55.4 | 8.9 |
| 0 6 4 | 1.4636 | 63.51 | 2 | 153.0 | 1.1 | 70.1 | 14.2 |
| 2 0 8 | 1.4570 | 63.83 | 2 | 253.2 | 3.0 | 161.1 | 74.6 |
| 0 5 6 | 1.4565 | 63.86 | 2 | 142.8 | 1.0 | 67.5 | 13.1 |
| −3 2 4 | 1.4535 | 64.01 | 2 | 70.6 | 0.2 | 58.9 | 9.9 |
| 0 0 9 | 1.4459 | 64.38 | 2 | 198.8 | 1.8 | 53.8 | 8.2 |
| 1 −6 4 | 1.4292 | 65.23 | 2 | 21.6 | 0.0 | 131.5 | 48.2 |
| 1 6 4 | 1.4289 | 65.24 | 2 | 81.2 | 0.3 | 140.4 | 54.9 |
| 1 −1 9 | 1.4163 | 65.90 | 2 | 113.7 | 0.6 | 59.2 | 9.6 |
| 2 2 −7 | 1.4099 | 66.23 | 2 | 37.1 | 0.1 | 69.0 | 13.0 |
| −2 2 7 | 1.4086 | 66.30 | 2 | 99.7 | 0.4 | 83.2 | 18.9 |
| 3 2 6 | 1.3988 | 66.83 | 2 | 195.6 | 1.6 | 70.1 | 13.2 |
| 3 −2 6 | 1.3984 | 66.85 | 2 | 171.8 | 1.3 | 55.8 | 8.4 |
| 2 −2 8 | 1.3971 | 66.92 | 2 | 107.4 | 0.5 | 62.6 | 10.6 |
| 3 3 −4 | 1.3817 | 67.76 | 2 | 119.3 | 0.6 | 75.1 | 14.9 |
| −3 3 4 | 1.3798 | 67.87 | 2 | 80.5 | 0.3 | 66.1 | 11.5 |
| 4 0 0 | 1.3577 | 69.13 | 2 | 257.6 | 2.6 | 93.8 | 22.7 |
| 4 1 0 | 1.3452 | 69.87 | 2 | 127.2 | 0.6 | 95.6 | 23.2 |
| 2 −4 7 | 1.3447 | 69.90 | 2 | 37.8 | 0.1 | 59.6 | 9.0 |
| 4 −1 0 | 1.3447 | 69.90 | 2 | 95.3 | 0.4 | 77.6 | 15.3 |
| 2 4 7 | 1.3446 | 69.90 | 2 | 21.7 | 0.0 | 55.0 | 7.7 |

## Ordering F1-4

DFT's static cell, in P1, has a = 5.395, b = 9.828 and c = 12.967 Å, with α = 89.4°, β = 85.0° and γ = 89.8°. The thermal strain comes from the learned potential's phonons in twelve strained cells. To first order it is the elastic compliance times Σ E·γ/V, where E is a mode's energy with its zero-point part, γ its Grüneisen tensor and V the volume. At 300 K that gives 0.73%, 0.53% and 0.47% along a, b and c. The cell then has a = 5.434, b = 9.881 and c = 13.029 Å, with α = 89.3°, β = 85.0° and γ = 89.7°, which is 1.7% larger in volume. The fractional coordinates are left as DFT's.

### Thermal motion

An atom of mass m has U = Σ E·e·e*/(m·ω²), averaged over the mesh's wave vectors and summed over the branches, where E is a mode's energy with its zero-point part and e the atom's part of its eigenvector. These come from the learned potential's harmonic phonons, on a mesh of 12×6×4. A finite mesh misses a little of the longest waves' motion. At 300 K the distinct sites have the following, in Å², with B = 8π²U for the mean.

| Element and Wyckoff letter | x | y | z | Least U | Middle | Greatest | Mean U | B |
| --- | --- | --- | --- | --- | --- | --- | --- | --- |
| O a | 0.9020 | 0.6981 | 0.0763 | 0.0081 | 0.0118 | 0.0182 | 0.0127 | 1.00 |
| O a | 0.6050 | 0.1963 | 0.9139 | 0.0083 | 0.0106 | 0.0242 | 0.0144 | 1.14 |
| O a | 0.1045 | 0.2802 | 0.9181 | 0.0085 | 0.0095 | 0.0227 | 0.0136 | 1.07 |
| O a | 0.2020 | 0.9510 | 0.4211 | 0.0070 | 0.0070 | 0.0076 | 0.0072 | 0.57 |
| F a | 0.4055 | 0.7784 | 0.0691 | 0.0113 | 0.0139 | 0.0270 | 0.0174 | 1.38 |
| F a | 0.8508 | 0.3021 | 0.4914 | 0.0068 | 0.0085 | 0.0131 | 0.0095 | 0.75 |
| F a | 0.3496 | 0.1867 | 0.4931 | 0.0068 | 0.0089 | 0.0127 | 0.0095 | 0.75 |
| F a | 0.2303 | 0.4412 | 0.3807 | 0.0068 | 0.0092 | 0.0144 | 0.0101 | 0.80 |
| F a | 0.7264 | 0.0574 | 0.3826 | 0.0059 | 0.0083 | 0.0166 | 0.0102 | 0.81 |
| F a | 0.7865 | 0.5503 | 0.6204 | 0.0069 | 0.0093 | 0.0145 | 0.0102 | 0.81 |
| F a | 0.2946 | 0.9370 | 0.6166 | 0.0061 | 0.0093 | 0.0152 | 0.0102 | 0.80 |
| F a | 0.5732 | 0.2882 | 0.2990 | 0.0069 | 0.0091 | 0.0142 | 0.0100 | 0.79 |
| F a | 0.0693 | 0.2108 | 0.2995 | 0.0065 | 0.0094 | 0.0130 | 0.0097 | 0.76 |
| F a | 0.3542 | 0.2736 | 0.1056 | 0.0084 | 0.0149 | 0.0213 | 0.0149 | 1.17 |
| F a | 0.8518 | 0.2011 | 0.1041 | 0.0074 | 0.0150 | 0.0245 | 0.0156 | 1.23 |
| F a | 0.1264 | 0.7696 | 0.8885 | 0.0080 | 0.0142 | 0.0241 | 0.0154 | 1.22 |
| F a | 0.5168 | 0.9492 | 0.8080 | 0.0087 | 0.0225 | 0.0266 | 0.0193 | 1.52 |
| F a | 0.9767 | 0.9644 | 0.2095 | 0.0097 | 0.0141 | 0.0221 | 0.0153 | 1.21 |
| F a | 0.9430 | 0.7880 | 0.6903 | 0.0073 | 0.0090 | 0.0145 | 0.0103 | 0.81 |
| F a | 0.4303 | 0.6988 | 0.6980 | 0.0070 | 0.0093 | 0.0139 | 0.0101 | 0.80 |
| F a | 0.8297 | 0.0311 | 0.5632 | 0.0078 | 0.0088 | 0.0094 | 0.0087 | 0.69 |
| F a | 0.3328 | 0.4513 | 0.5655 | 0.0078 | 0.0089 | 0.0099 | 0.0089 | 0.70 |
| F a | 0.6711 | 0.8018 | 0.5042 | 0.0069 | 0.0091 | 0.0140 | 0.0100 | 0.79 |
| F a | 0.1681 | 0.6778 | 0.5061 | 0.0066 | 0.0088 | 0.0137 | 0.0097 | 0.77 |
| F a | 0.0674 | 0.2710 | 0.7051 | 0.0160 | 0.0238 | 0.0868 | 0.0422 | 3.33 |
| F a | 0.6369 | 0.7058 | 0.8904 | 0.0088 | 0.0153 | 0.0194 | 0.0145 | 1.15 |
| F a | 0.6964 | 0.5324 | 0.4352 | 0.0083 | 0.0090 | 0.0098 | 0.0090 | 0.71 |
| F a | 0.4759 | 0.5239 | 0.1844 | 0.0086 | 0.0196 | 0.0211 | 0.0164 | 1.30 |
| F a | 0.9541 | 0.5100 | 0.8093 | 0.0079 | 0.0206 | 0.0430 | 0.0239 | 1.88 |
| F a | 0.0105 | 0.0181 | 0.8012 | 0.0087 | 0.0192 | 0.0218 | 0.0166 | 1.31 |
| F a | 0.9863 | 0.4677 | 0.1964 | 0.0080 | 0.0223 | 0.0244 | 0.0182 | 1.44 |
| F a | 0.4790 | 0.0183 | 0.2119 | 0.0089 | 0.0160 | 0.0286 | 0.0178 | 1.41 |
| Mg a | 0.4999 | 0.6330 | 0.5521 | 0.0063 | 0.0065 | 0.0090 | 0.0073 | 0.58 |
| Mg a | 0.0103 | 0.8552 | 0.5435 | 0.0060 | 0.0065 | 0.0084 | 0.0070 | 0.55 |
| Mg a | 0.0272 | 0.1326 | 0.4420 | 0.0060 | 0.0064 | 0.0089 | 0.0071 | 0.56 |
| Mg a | 0.5215 | 0.3518 | 0.4436 | 0.0063 | 0.0067 | 0.0090 | 0.0073 | 0.58 |
| Mg a | 0.0109 | 0.4861 | 0.5038 | 0.0056 | 0.0068 | 0.0119 | 0.0081 | 0.64 |
| Mg a | 0.5057 | 0.9958 | 0.4971 | 0.0053 | 0.0069 | 0.0102 | 0.0075 | 0.59 |
| Mg a | 0.2722 | 0.3634 | 0.2376 | 0.0068 | 0.0074 | 0.0084 | 0.0075 | 0.59 |
| Mg a | 0.7681 | 0.1275 | 0.2407 | 0.0065 | 0.0079 | 0.0092 | 0.0078 | 0.62 |
| Mg a | 0.7450 | 0.6440 | 0.7543 | 0.0069 | 0.0078 | 0.0103 | 0.0083 | 0.66 |
| Mg a | 0.2330 | 0.8647 | 0.7576 | 0.0068 | 0.0078 | 0.0090 | 0.0078 | 0.62 |
| Sn a | 0.2806 | 0.3843 | 0.7943 | 0.0082 | 0.0105 | 0.0177 | 0.0121 | 0.96 |
| Sn a | 0.7134 | 0.1383 | 0.7583 | 0.0082 | 0.0108 | 0.0174 | 0.0121 | 0.96 |
| Sn a | 0.7720 | 0.6446 | 0.2271 | 0.0087 | 0.0114 | 0.0126 | 0.0109 | 0.86 |
| Sn a | 0.2568 | 0.8613 | 0.2804 | 0.0065 | 0.0098 | 0.0127 | 0.0096 | 0.76 |
| Sn a | 0.2266 | 0.6141 | 0.0034 | 0.0100 | 0.0125 | 0.0144 | 0.0123 | 0.97 |
| Sn a | 0.7615 | 0.8616 | 0.9926 | 0.0090 | 0.0121 | 0.0143 | 0.0118 | 0.93 |
| Sn a | 0.2714 | 0.1200 | 0.9949 | 0.0081 | 0.0109 | 0.0111 | 0.0101 | 0.79 |
| Sn a | 0.7652 | 0.3525 | 0.9930 | 0.0090 | 0.0094 | 0.0109 | 0.0098 | 0.77 |

| T (K) | Mean U of O | Mean U of F | Mean U of Mg | Mean U of Sn |
| --- | --- | --- | --- | --- |
| 0 | 0.0036 | 0.0042 | 0.0026 | 0.0016 |
| 100 | 0.0055 | 0.0062 | 0.0036 | 0.0040 |
| 200 | 0.0086 | 0.0099 | 0.0055 | 0.0075 |
| 300 | 0.0120 | 0.0141 | 0.0076 | 0.0111 |
| 400 | 0.0155 | 0.0184 | 0.0098 | 0.0147 |
| 600 | 0.0228 | 0.0271 | 0.0144 | 0.0220 |
| 900 | 0.0339 | 0.0404 | 0.0213 | 0.0330 |

### The strongest X-ray line, worked through

For 0 0 1, d = 12.9786 Å, so 2θ = 6.81° and sin θ/λ = 0.0385 per Å. Each element's sum is over its atoms in the calculated cell of 50, and holds their phases and thermal factors.

| Element | f (electrons) | Sum, real part | Imaginary part |
| --- | --- | --- | --- |
| O | 7.88 | 1.733 | −0.069 |
| F | 8.89 | −4.986 | 0.058 |
| Mg | 11.70 | −5.564 | 0.103 |
| Sn | 49.35 | 4.272 | −0.089 |

Adding f times each sum gives |F| = 115.1 electrons. The line's strength is |F|² times the number of equivalent reflections, 2, times the Lorentz and polarisation factor (1 + cos²2θ)/(sin²θ·cos θ) = 564.8. Neutrons have the same form without the factor 1 + cos²2θ.

### Lines

From 2θ = 3.1° to 70°, 426 distinct reflections reach 1% of the strongest for X-rays or for neutrons. These are the 150 strongest. Reflections that overlap are listed apart.

| h k l | d (Å) | 2θ (°) | Equivalents | X-ray F (electrons) | X-ray strength (strongest = 100) | Neutron F (fm) | Neutron strength (strongest = 100) |
| --- | --- | --- | --- | --- | --- | --- | --- |
| 0 0 1 | 12.9786 | 6.81 | 2 | 115.1 | 100.0 | 21.5 | 83.0 |
| 0 1 1 | 7.9058 | 11.18 | 2 | 46.2 | 5.9 | 28.0 | 52.6 |
| 0 1 −1 | 7.8174 | 11.31 | 2 | 76.0 | 15.7 | 25.0 | 40.9 |
| 0 1 2 | 5.4532 | 16.24 | 2 | 45.4 | 2.7 | 20.9 | 14.0 |
| 0 1 −2 | 5.3951 | 16.42 | 2 | 64.4 | 5.3 | 29.1 | 26.5 |
| 0 2 1 | 4.6348 | 19.13 | 2 | 63.4 | 3.7 | 39.7 | 36.6 |
| 0 2 −1 | 4.5990 | 19.28 | 2 | 58.6 | 3.1 | 35.4 | 28.6 |
| 1 1 1 | 4.5884 | 19.33 | 2 | 120.3 | 13.2 | 3.8 | 0.3 |
| 1 1 −1 | 4.3521 | 20.39 | 2 | 52.5 | 2.2 | 22.3 | 10.3 |
| 0 0 3 | 4.3262 | 20.51 | 2 | 53.4 | 2.3 | 37.5 | 28.5 |
| 0 2 2 | 3.9529 | 22.47 | 2 | 59.1 | 2.3 | 21.7 | 8.0 |
| 0 1 −3 | 3.9460 | 22.51 | 2 | 144.4 | 13.8 | 9.9 | 1.6 |
| 1 2 0 | 3.6565 | 24.32 | 2 | 65.1 | 2.4 | 38.7 | 21.9 |
| 1 −2 0 | 3.6418 | 24.42 | 2 | 71.2 | 2.8 | 39.0 | 22.1 |
| 1 2 1 | 3.5829 | 24.83 | 2 | 168.5 | 15.3 | 27.2 | 10.4 |
| 1 −2 1 | 3.5526 | 25.05 | 2 | 186.0 | 18.3 | 27.9 | 10.7 |
| −1 2 1 | 3.4619 | 25.71 | 2 | 121.3 | 7.4 | 8.0 | 0.8 |
| 1 2 −1 | 3.4594 | 25.73 | 2 | 120.9 | 7.3 | 5.2 | 0.4 |
| 1 1 3 | 3.3390 | 26.68 | 2 | 131.0 | 8.0 | 11.7 | 1.7 |
| 1 2 2 | 3.2813 | 27.15 | 2 | 333.4 | 49.7 | 55.0 | 35.7 |
| 0 2 3 | 3.2735 | 27.22 | 2 | 77.2 | 2.7 | 35.5 | 14.8 |
| 1 −2 2 | 3.2454 | 27.46 | 2 | 332.9 | 48.4 | 55.2 | 35.4 |
| 0 0 4 | 3.2446 | 27.47 | 2 | 340.1 | 50.4 | 64.0 | 47.5 |
| 0 2 −3 | 3.2359 | 27.54 | 2 | 35.0 | 0.5 | 27.8 | 8.9 |
| −1 2 2 | 3.1105 | 28.68 | 2 | 361.2 | 51.9 | 68.2 | 49.6 |
| 1 2 −2 | 3.0978 | 28.80 | 2 | 366.2 | 52.9 | 73.1 | 56.6 |
| 1 2 3 | 2.8900 | 30.92 | 2 | 212.2 | 15.3 | 45.7 | 19.3 |
| 1 −2 3 | 2.8569 | 31.28 | 2 | 188.3 | 11.7 | 29.6 | 7.9 |
| 1 3 1 | 2.7865 | 32.10 | 2 | 122.2 | 4.7 | 27.4 | 6.5 |
| 1 −3 1 | 2.7651 | 32.35 | 2 | 174.8 | 9.4 | 34.8 | 10.3 |
| 2 0 0 | 2.7070 | 33.07 | 2 | 274.7 | 22.1 | 24.5 | 4.9 |
| 1 2 −3 | 2.7045 | 33.10 | 2 | 155.9 | 7.1 | 4.1 | 0.1 |
| 2 0 −1 | 2.6052 | 34.40 | 2 | 185.3 | 9.2 | 19.6 | 2.9 |
| 2 −1 1 | 2.5976 | 34.50 | 2 | 129.1 | 4.5 | 30.2 | 6.9 |
| 0 0 5 | 2.5957 | 34.53 | 2 | 169.1 | 7.6 | 9.1 | 0.6 |
| 2 0 2 | 2.5790 | 34.76 | 2 | 76.7 | 1.5 | 54.8 | 22.3 |
| 1 2 4 | 2.5122 | 35.71 | 2 | 121.6 | 3.7 | 47.4 | 15.9 |
| 2 1 2 | 2.5006 | 35.88 | 2 | 102.0 | 2.6 | 51.9 | 18.9 |
| 2 −1 2 | 2.4902 | 36.04 | 2 | 77.5 | 1.5 | 51.4 | 18.4 |
| 1 −2 4 | 2.4847 | 36.12 | 2 | 73.5 | 1.3 | 46.2 | 14.8 |
| 0 4 0 | 2.4699 | 36.34 | 2 | 243.3 | 14.1 | 11.9 | 1.0 |
| 2 0 −2 | 2.4247 | 37.05 | 2 | 88.8 | 1.8 | 83.7 | 46.4 |
| 2 0 3 | 2.3898 | 37.61 | 2 | 173.1 | 6.6 | 35.3 | 8.0 |
| 2 1 3 | 2.3282 | 38.64 | 2 | 40.4 | 0.3 | 57.7 | 20.4 |
| 0 2 5 | 2.3089 | 38.98 | 2 | 127.9 | 3.3 | 118.1 | 84.2 |
| 2 2 −1 | 2.3058 | 39.03 | 2 | 66.7 | 0.9 | 43.4 | 11.3 |
| −2 2 1 | 2.3029 | 39.08 | 2 | 76.5 | 1.2 | 43.3 | 11.3 |
| 2 2 2 | 2.2942 | 39.24 | 2 | 43.0 | 0.4 | 38.4 | 8.8 |
| 0 2 −5 | 2.2868 | 39.37 | 2 | 111.1 | 2.5 | 114.5 | 77.8 |
| 2 −2 2 | 2.2783 | 39.52 | 2 | 93.2 | 1.7 | 43.5 | 11.2 |
| 1 4 0 | 2.2506 | 40.03 | 2 | 37.0 | 0.3 | 41.8 | 10.1 |
| −1 1 5 | 2.2121 | 40.76 | 2 | 131.6 | 3.2 | 43.5 | 10.5 |
| 2 0 −3 | 2.2102 | 40.79 | 2 | 151.7 | 4.2 | 63.8 | 22.7 |
| −1 4 1 | 2.2016 | 40.96 | 2 | 125.5 | 2.9 | 134.5 | 100.0 |
| 1 4 −1 | 2.2003 | 40.99 | 2 | 154.0 | 4.3 | 131.0 | 94.8 |
| 2 0 4 | 2.1733 | 41.52 | 2 | 198.7 | 7.0 | 15.7 | 1.3 |
| 2 2 3 | 2.1598 | 41.79 | 2 | 106.0 | 2.0 | 117.9 | 74.2 |
| −2 1 3 | 2.1581 | 41.82 | 2 | 96.5 | 1.6 | 48.5 | 12.5 |
| 0 4 3 | 2.1558 | 41.87 | 2 | 139.3 | 3.4 | 35.3 | 6.6 |
| 2 1 −3 | 2.1557 | 41.87 | 2 | 125.1 | 2.7 | 52.5 | 14.6 |
| 2 −2 3 | 2.1429 | 42.14 | 2 | 129.0 | 2.9 | 123.5 | 80.2 |
| 1 −4 2 | 2.1373 | 42.25 | 2 | 150.1 | 3.8 | 61.8 | 20.0 |
| 0 4 −3 | 2.1343 | 42.31 | 2 | 153.8 | 4.0 | 38.8 | 7.9 |
| 0 1 6 | 2.1182 | 42.65 | 2 | 62.1 | 0.6 | 35.1 | 6.4 |
| 0 1 −6 | 2.1079 | 42.87 | 2 | 112.9 | 2.1 | 54.3 | 15.0 |
| 1 2 −5 | 2.0525 | 44.09 | 2 | 36.3 | 0.2 | 42.4 | 8.7 |
| 2 0 −4 | 1.9952 | 45.42 | 2 | 241.8 | 8.5 | 43.6 | 8.8 |
| 2 −2 4 | 1.9812 | 45.76 | 2 | 159.5 | 3.6 | 57.7 | 15.1 |
| 0 4 4 | 1.9765 | 45.88 | 2 | 254.2 | 9.2 | 55.8 | 14.1 |
| 0 4 −4 | 1.9543 | 46.43 | 2 | 265.9 | 9.8 | 66.2 | 19.5 |
| 1 2 6 | 1.9191 | 47.33 | 2 | 218.3 | 6.3 | 51.1 | 11.2 |
| 2 −1 5 | 1.9186 | 47.34 | 2 | 147.5 | 2.9 | 42.2 | 7.6 |
| −1 1 6 | 1.9176 | 47.37 | 2 | 50.8 | 0.3 | 56.7 | 13.8 |
| 1 1 −6 | 1.9110 | 47.54 | 2 | 67.1 | 0.6 | 57.6 | 14.1 |
| 1 −2 6 | 1.9017 | 47.79 | 2 | 209.0 | 5.6 | 46.8 | 9.2 |
| 2 2 −4 | 1.8473 | 49.29 | 2 | 91.1 | 1.0 | 49.6 | 9.9 |
| 2 3 −3 | 1.8330 | 49.70 | 2 | 48.9 | 0.3 | 45.2 | 8.1 |
| 2 4 0 | 1.8283 | 49.84 | 2 | 281.0 | 9.3 | 74.7 | 22.0 |
| 2 4 1 | 1.8274 | 49.86 | 2 | 172.4 | 3.5 | 57.7 | 13.1 |
| 2 −4 0 | 1.8209 | 50.05 | 2 | 286.1 | 9.5 | 80.8 | 25.5 |
| −1 2 6 | 1.8205 | 50.07 | 2 | 294.8 | 10.1 | 125.7 | 61.7 |
| 0 3 6 | 1.8177 | 50.15 | 2 | 45.2 | 0.2 | 50.6 | 10.0 |
| 2 −4 1 | 1.8157 | 50.21 | 2 | 138.0 | 2.2 | 43.2 | 7.2 |
| 1 2 −6 | 1.8092 | 50.40 | 2 | 297.8 | 10.2 | 125.7 | 61.0 |
| 0 4 5 | 1.7998 | 50.68 | 2 | 191.3 | 4.1 | 51.3 | 10.1 |
| 0 3 −6 | 1.7984 | 50.72 | 2 | 64.7 | 0.5 | 41.9 | 6.7 |
| 2 0 −5 | 1.7973 | 50.76 | 2 | 208.2 | 4.9 | 58.1 | 12.9 |
| 2 4 −1 | 1.7938 | 50.86 | 2 | 158.0 | 2.8 | 42.7 | 7.0 |
| −2 4 1 | 1.7910 | 50.95 | 2 | 185.2 | 3.8 | 50.7 | 9.7 |
| 0 4 −5 | 1.7790 | 51.32 | 2 | 178.3 | 3.5 | 44.6 | 7.5 |
| −1 5 2 | 1.7737 | 51.48 | 2 | 79.4 | 0.7 | 60.6 | 13.7 |
| 1 5 −2 | 1.7678 | 51.66 | 2 | 59.4 | 0.4 | 58.3 | 12.6 |
| 2 1 6 | 1.7423 | 52.48 | 2 | 75.0 | 0.6 | 52.2 | 9.9 |
| 1 4 5 | 1.7411 | 52.52 | 2 | 88.0 | 0.8 | 47.0 | 8.0 |
| −2 4 2 | 1.7309 | 52.85 | 2 | 113.5 | 1.3 | 83.4 | 24.9 |
| 2 4 −2 | 1.7297 | 52.89 | 2 | 76.1 | 0.6 | 81.3 | 23.6 |
| 3 2 1 | 1.7018 | 53.83 | 2 | 154.2 | 2.3 | 49.3 | 8.4 |
| 3 2 0 | 1.6973 | 53.98 | 2 | 58.4 | 0.3 | 42.6 | 6.3 |
| 0 5 4 | 1.6965 | 54.01 | 2 | 64.0 | 0.4 | 43.6 | 6.5 |
| 3 −2 1 | 1.6955 | 54.04 | 2 | 172.8 | 2.9 | 63.0 | 13.7 |
| −1 1 7 | 1.6869 | 54.34 | 2 | 80.6 | 0.6 | 61.0 | 12.7 |
| 1 5 −3 | 1.6830 | 54.48 | 2 | 65.5 | 0.4 | 42.8 | 6.2 |
| 1 1 −7 | 1.6815 | 54.53 | 2 | 100.0 | 1.0 | 83.2 | 23.5 |
| 3 2 2 | 1.6776 | 54.67 | 2 | 299.7 | 8.6 | 109.8 | 40.8 |
| 3 −2 2 | 1.6699 | 54.94 | 2 | 305.5 | 8.8 | 120.7 | 48.9 |
| 2 2 6 | 1.6695 | 54.95 | 2 | 134.9 | 1.7 | 62.7 | 13.2 |
| 3 2 −1 | 1.6647 | 55.12 | 2 | 131.5 | 1.6 | 54.7 | 10.0 |
| 0 6 0 | 1.6466 | 55.78 | 2 | 111.4 | 1.1 | 50.8 | 8.5 |
| 2 4 4 | 1.6406 | 56.00 | 2 | 253.5 | 5.8 | 85.4 | 23.8 |
| 2 −4 4 | 1.6227 | 56.68 | 2 | 249.9 | 5.5 | 85.2 | 23.2 |
| 2 0 7 | 1.5955 | 57.74 | 2 | 141.1 | 1.7 | 53.6 | 8.9 |
| 3 3 1 | 1.5893 | 57.98 | 2 | 36.9 | 0.1 | 85.8 | 22.7 |
| 3 3 0 | 1.5853 | 58.14 | 2 | 111.6 | 1.0 | 59.4 | 10.8 |
| 3 −3 1 | 1.5817 | 58.29 | 2 | 41.6 | 0.1 | 65.2 | 13.0 |
| 0 5 5 | 1.5812 | 58.31 | 2 | 54.8 | 0.2 | 70.8 | 15.3 |
| 3 −3 0 | 1.5799 | 58.36 | 2 | 105.9 | 0.9 | 59.9 | 11.0 |
| 2 1 7 | 1.5782 | 58.43 | 2 | 90.1 | 0.7 | 65.7 | 13.1 |
| 1 6 0 | 1.5772 | 58.47 | 2 | 109.0 | 1.0 | 47.4 | 6.8 |
| 0 5 −5 | 1.5635 | 59.03 | 2 | 61.4 | 0.3 | 56.9 | 9.7 |
| 3 −3 2 | 1.5605 | 59.16 | 2 | 70.2 | 0.4 | 55.6 | 9.3 |
| −2 4 4 | 1.5553 | 59.38 | 2 | 227.1 | 4.1 | 60.9 | 11.0 |
| 2 4 −4 | 1.5489 | 59.64 | 2 | 227.2 | 4.0 | 54.8 | 8.9 |
| 1 6 2 | 1.5455 | 59.79 | 2 | 226.9 | 4.0 | 60.2 | 10.7 |
| −3 2 3 | 1.5367 | 60.17 | 2 | 198.4 | 3.0 | 66.8 | 13.0 |
| 1 −6 2 | 1.5342 | 60.28 | 2 | 227.0 | 3.9 | 59.8 | 10.4 |
| 1 4 −6 | 1.5244 | 60.70 | 2 | 116.4 | 1.0 | 51.5 | 7.6 |
| −1 6 2 | 1.5244 | 60.71 | 2 | 255.0 | 4.9 | 89.7 | 23.1 |
| 1 6 −2 | 1.5199 | 60.90 | 2 | 255.4 | 4.9 | 87.7 | 22.0 |
| 3 3 −2 | 1.5118 | 61.26 | 2 | 61.9 | 0.3 | 64.2 | 11.7 |
| −3 3 2 | 1.5108 | 61.31 | 2 | 44.8 | 0.1 | 50.9 | 7.4 |
| 0 6 4 | 1.4753 | 62.95 | 2 | 79.2 | 0.4 | 52.0 | 7.4 |
| −1 6 3 | 1.4722 | 63.10 | 2 | 158.6 | 1.7 | 54.9 | 8.2 |
| 0 6 −4 | 1.4615 | 63.61 | 2 | 152.9 | 1.6 | 76.7 | 15.8 |
| −2 1 7 | 1.4568 | 63.84 | 2 | 93.4 | 0.6 | 56.4 | 8.5 |
| 2 0 8 | 1.4480 | 64.28 | 2 | 250.6 | 4.2 | 157.9 | 65.9 |
| 1 6 4 | 1.4392 | 64.72 | 2 | 138.5 | 1.3 | 148.8 | 58.0 |
| 2 −1 8 | 1.4301 | 65.18 | 2 | 78.6 | 0.4 | 54.2 | 7.6 |
| 1 −6 4 | 1.4237 | 65.51 | 2 | 88.8 | 0.5 | 152.5 | 59.9 |
| −2 2 7 | 1.4129 | 66.08 | 2 | 61.6 | 0.2 | 78.3 | 15.6 |
| 1 1 9 | 1.4125 | 66.10 | 2 | 82.3 | 0.4 | 61.0 | 9.5 |
| 1 −1 9 | 1.4074 | 66.36 | 2 | 123.4 | 0.9 | 86.5 | 18.9 |
| 2 2 −7 | 1.4074 | 66.37 | 2 | 115.5 | 0.8 | 85.6 | 18.5 |
| 3 2 6 | 1.3945 | 67.06 | 2 | 203.8 | 2.5 | 67.6 | 11.4 |
| 3 −2 6 | 1.3862 | 67.52 | 2 | 193.5 | 2.2 | 63.3 | 9.9 |
| 2 −2 8 | 1.3848 | 67.59 | 2 | 128.7 | 1.0 | 56.4 | 7.8 |
| −3 3 4 | 1.3827 | 67.71 | 2 | 107.5 | 0.7 | 63.4 | 9.9 |
| 3 3 −4 | 1.3806 | 67.83 | 2 | 99.0 | 0.6 | 59.6 | 8.7 |
| 1 6 5 | 1.3702 | 68.41 | 2 | 148.5 | 1.3 | 59.7 | 8.7 |
| 0 4 8 | 1.3633 | 68.81 | 2 | 141.7 | 1.2 | 52.8 | 6.7 |
| 4 0 0 | 1.3535 | 69.38 | 2 | 240.7 | 3.3 | 74.1 | 13.1 |

## Limits

As a test, six supercells were drawn from the harmonic phonons' own distribution of displacements, with zero-point motion. This is the rms force that the harmonic constants miss in them, as a share of the whole, at the first of 100, 300 and 600 K where it passes 40%. The test's supercell is smaller than the phonons', and has harmonic constants of its own. A large share need not shift an element's mean frequency much.

| T (K) | All atoms of ordering F1-4 | O | F | Mg | Sn |
| --- | --- | --- | --- | --- | --- |
| 600 | 40% | 31% | 42% | 43% | 36% |

Texture, absorption, anomalous scattering and diffuse scattering are left out. Each ordering is periodic, so lines that come only from its order would be weaker, broader or absent in a disordered sample. In ordering F1-4 40% of the rms force at 600 K isn't harmonic, so its values at that temperature and above are rough. No separate long-range electric term is added to the phonons, so the splitting of longitudinal from transverse optical modes is missing at Γ and rough near it.


The expansion behind the warm cell proved to hang on the size of the strains used to find it, so that cell and its lines' angles
  are rough.